# The orderings of Si3Sn2Se9O on framework F3

The nominal charges in Si3Sn2Se9O are Si +4, Sn +4, Se -2 and O -2. This lists ways in which its elements can be arranged on one framework, each relaxed, atoms and cell together. These energies come from a learned interatomic potential, not from DFT, and are for static structures at zero pressure.

Framework F3 was taken from state S323. In its cell of 60 atoms, Si and Sn share sites, which gives 125970 arrangements. With the shared sites taken as alike it has space group P1, and 2 symmetry operations map the cell on itself. 943 distinct ones were relaxed. A lattice cluster expansion proposed most of them, by importance sampling, but every energy is the potential's own.

The mean cell, in Å and degrees: a 9.688, b 12.144, c 14.866, α 113.3, β 99.3, γ 90.6
Its other atoms, in fractional coordinates:
Se 0.005 0.949 0.140
Se 0.469 0.076 0.916
Se 0.318 0.062 0.359
Se 0.260 0.658 0.077
Se 0.064 0.774 0.287
Se 0.408 0.191 0.675
Se 0.362 0.873 0.494
Se 0.209 0.298 0.892
Se 0.158 0.962 0.701
Se 0.009 0.412 0.088
Se 0.457 0.544 0.868
Se 0.313 0.520 0.287
Se 0.268 0.172 0.125
Se 0.119 0.620 0.489
Se 0.076 0.302 0.328
Se 0.420 0.733 0.702
Se 0.379 0.418 0.549
Se 0.215 0.824 0.916
Se 0.508 0.947 0.137
Se 0.966 0.077 0.917
Se 0.817 0.065 0.358
Se 0.755 0.662 0.074
Se 0.558 0.767 0.283
Se 0.904 0.193 0.679
Se 0.851 0.869 0.488
Se 0.706 0.303 0.893
Se 0.663 0.961 0.703
Se 0.509 0.417 0.089
Se 0.958 0.543 0.869
Se 0.806 0.523 0.294
Se 0.768 0.174 0.128
Se 0.613 0.624 0.492
Se 0.578 0.305 0.330
Se 0.919 0.729 0.701
Se 0.878 0.417 0.547
Se 0.715 0.825 0.916
O 0.113 0.207 0.520
O 0.166 0.402 0.707
O 0.617 0.211 0.519
O 0.668 0.403 0.708
The shared sites:
1 0.108 0.479 0.981
2 0.420 0.126 0.248
3 0.215 0.696 0.386
4 0.008 0.790 0.586
5 0.305 0.363 0.781
6 0.365 0.001 0.018
7 0.410 0.591 0.183
8 0.220 0.245 0.447
9 0.030 0.305 0.615
10 0.066 0.902 0.815
11 0.606 0.483 0.980
12 0.918 0.127 0.248
13 0.704 0.695 0.386
14 0.512 0.794 0.590
15 0.803 0.366 0.783
16 0.863 0.002 0.019
17 0.908 0.594 0.185
18 0.719 0.246 0.446
19 0.534 0.307 0.614
20 0.568 0.903 0.816

Each line gives the elements on the shared sites in that order, the space group before relaxing if it isn't P1, the number of arrangements that symmetry makes the same as this one, the relaxed volume in Å³/atom, and the energy in meV per atom above the lowest state of Si3Sn2Se9O that the search found. These are the 100 lowest of the 943, in no order.

Sn Sn Si Si Si Si Si Si Si Sn Sn Sn Sn Si Si Sn Sn Si Si Si, ×2, 26.10, +9.5
Sn Sn Si Sn Si Si Si Si Si Si Sn Sn Sn Si Si Si Sn Si Si Sn, ×2, 26.27, +10.6
Sn Sn Si Si Si Si Sn Si Si Si Sn Sn Sn Sn Si Si Si Si Si Sn, ×2, 26.23, +10.3
Sn Sn Si Sn Si Si Sn Si Si Si Sn Sn Si Sn Si Sn Si Si Si Si, ×2, 26.27, +10.9
Sn Sn Si Sn Si Sn Sn Si Si Si Sn Sn Si Si Si Sn Si Si Si Si, ×2, 26.16, +10.7
Sn Sn Si Si Si Si Sn Si Si Si Sn Sn Sn Si Si Si Sn Si Si Sn, ×2, 26.19, +8.7
Sn Sn Si Sn Si Si Sn Si Si Si Sn Sn Si Si Si Sn Sn Si Si Si, ×2, 26.17, +7.8
Sn Sn Si Si Si Sn Sn Si Si Si Sn Sn Sn Si Si Si Si Si Si Sn, ×2, 26.09, +10.2
Sn Si Sn Si Si Sn Sn Si Si Si Sn Sn Si Si Si Sn Sn Si Si Si, ×2, 26.02, +7.8
Sn Sn Sn Sn Si Si Si Si Si Si Sn Sn Sn Si Si Sn Si Si Si Si, ×2, 26.19, +9.7
Sn Sn Sn Si Si Si Si Si Si Sn Sn Sn Sn Si Si Si Si Si Si Sn, ×1, 26.18, +10.7
Sn Sn Si Si Si Si Sn Si Si Sn Sn Sn Si Si Si Si Sn Si Si Sn, ×1, 26.23, +9.7
Sn Sn Sn Si Si Sn Sn Si Si Si Sn Si Sn Si Si Si Sn Si Si Si, ×2, 26.17, +8.8
Sn Sn Sn Si Si Si Si Si Si Si Sn Sn Sn Si Si Sn Sn Si Si Si, ×2, 26.08, +6.6
Sn Sn Sn Si Si Sn Si Si Si Si Sn Sn Sn Si Si Sn Si Si Si Si, ×1, 26.05, +6.8
Sn Sn Sn Sn Si Si Si Si Si Si Sn Sn Si Si Si Si Sn Si Si Sn, ×2, 26.29, +10.9
Sn Sn Si Sn Si Si Si Si Si Si Sn Sn Si Sn Si Sn Sn Si Si Si, ×2, 26.25, +10.8
Sn Sn Si Si Si Sn Sn Si Si Si Sn Sn Si Si Si Sn Sn Si Si Si, ×1, 26.01, +4.8
Sn Sn Si Si Si Sn Sn Si Si Si Sn Sn Si Sn Si Sn Si Si Si Si, ×2, 26.13, +8.2
Sn Sn Sn Si Si Si Sn Si Si Si Sn Sn Si Si Si Si Sn Si Si Sn, ×2, 26.22, +8.9
Sn Si Sn Si Si Sn Sn Si Si Si Si Sn Sn Si Si Sn Sn Si Si Si, ×2, 26.10, +10.7
Sn Si Si Sn Si Sn Sn Si Si Si Sn Sn Si Si Si Si Sn Si Si Sn, ×2, 26.21, +10.7
Sn Sn Si Sn Si Si Si Si Si Si Sn Sn Sn Si Si Sn Sn Si Si Si, ×2, 26.16, +8.5
Sn Sn Sn Si Si Sn Si Si Si Si Sn Sn Si Sn Si Sn Si Si Si Si, ×2, 26.18, +10.8
Sn Si Sn Si Si Sn Si Si Si Si Sn Sn Sn Si Si Sn Sn Si Si Si, ×2, 26.07, +9.0
Sn Sn Si Si Si Si Sn Si Si Sn Sn Sn Si Sn Si Sn Si Si Si Si, ×2, 26.24, +11.0
Sn Sn Si Si Si Sn Sn Si Si Si Sn Si Si Si Si Sn Sn Si Si Sn, ×2, 26.05, +10.3
Sn Sn Sn Si Si Si Si Si Si Sn Sn Sn Sn Si Si Sn Si Si Si Si, ×2, 26.12, +10.0
Sn Sn Sn Si Si Si Sn Si Si Si Si Sn Sn Si Si Sn Sn Si Si Si, ×2, 26.10, +8.0
Sn Sn Si Sn Si Si Sn Si Si Si Sn Sn Si Si Si Si Sn Si Si Sn, ×2, 26.29, +9.0
Sn Si Sn Si Si Sn Sn Si Si Si Sn Sn Si Si Si Si Sn Si Si Sn, ×2, 26.13, +10.1
Sn Sn Sn Si Si Sn Si Si Si Si Sn Sn Si Si Si Sn Sn Si Si Si, ×2, 26.04, +7.4
Sn Si Si Si Si Sn Sn Si Si Si Sn Sn Si Sn Si Sn Sn Si Si Si, ×2, 26.06, +9.0
Sn Sn Sn Si Si Si Sn Si Si Sn Sn Si Sn Si Si Si Sn Si Si Si, ×2, 26.27, +10.2
Sn Sn Si Si Si Sn Si Si Si Si Sn Sn Sn Sn Si Sn Si Si Si Si, ×2, 26.17, +10.6
Sn Sn Si Si Si Si Si Si Si Si Sn Sn Sn Sn Si Sn Sn Si Si Si, ×2, 26.18, +10.5
Sn Sn Sn Si Si Si Si Si Si Si Sn Sn Sn Si Si Si Sn Si Si Sn, ×2, 26.20, +9.9
Sn Si Sn Si Si Sn Sn Si Si Si Sn Sn Sn Si Si Sn Si Si Si Si, ×2, 26.11, +9.1
Sn Sn Si Si Si Sn Sn Si Si Si Sn Sn Si Si Si Si Sn Si Si Sn, ×2, 26.11, +8.5
Sn Sn Sn Si Si Si Sn Si Si Si Sn Si Sn Si Si Sn Si Si Si Sn, ×2, 26.16, +10.6
Sn Sn Sn Sn Si Sn Sn Si Si Si Sn Si Si Si Si Si Sn Si Si Si, ×2, 26.20, +10.8
Sn Sn Si Sn Si Si Sn Si Si Si Sn Si Si Si Si Sn Sn Si Si Sn, ×2, 26.15, +9.9
Sn Sn Si Si Si Sn Si Si Si Sn Sn Sn Si Si Si Sn Sn Si Si Si, ×2, 26.07, +10.0
Sn Sn Si Si Si Sn Si Si Si Si Sn Sn Sn Si Si Sn Sn Si Si Si, ×2, 26.04, +7.3
Sn Sn Sn Si Si Sn Si Si Si Si Si Sn Sn Si Si Sn Sn Si Si Si, ×2, 26.08, +9.4
Sn Si Si Si Si Sn Sn Si Si Si Sn Sn Sn Si Si Si Sn Si Si Sn, ×2, 26.13, +10.8
Sn Si Si Sn Si Sn Sn Si Si Si Sn Sn Si Si Si Sn Sn Si Si Si, ×2, 26.12, +9.8
Sn Sn Si Si Si Sn Si Si Si Sn Sn Sn Sn Si Si Si Sn Si Si Si, ×2, 26.16, +10.6
Sn Sn Sn Si Si Sn Sn Si Si Sn Sn Sn Si Si Si Si Si Si Si Si, ×2, 26.12, +10.6
Si Sn Si Si Si Sn Sn Si Si Si Sn Sn Sn Si Si Sn Sn Si Si Si, ×2, 26.05, +7.6
Sn Sn Sn Si Si Si Sn Si Si Si Sn Sn Sn Si Si Si Sn Si Si Si, ×1, 26.19, +5.9
Sn Sn Si Sn Si Si Sn Si Si Si Sn Sn Si Sn Si Si Sn Si Si Si, ×1, 26.32, +9.5
Sn Si Sn Si Si Sn Sn Si Si Si Sn Sn Si Sn Si Si Sn Si Si Si, ×2, 26.15, +9.4
Sn Sn Sn Sn Si Si Si Si Si Si Sn Sn Sn Sn Si Si Si Si Si Si, ×1, 26.31, +11.0
Sn Sn Sn Sn Si Sn Si Si Si Si Sn Sn Sn Si Si Si Si Si Si Si, ×2, 26.20, +9.8
Sn Sn Si Sn Si Sn Sn Si Si Si Sn Sn Si Si Si Si Sn Si Si Si, ×2, 26.18, +7.8
Sn Sn Si Si Si Si Sn Si Si Si Sn Sn Sn Si Si Sn Si Si Si Sn, ×2, 26.11, +9.5
Sn Sn Sn Si Si Si Sn Si Si Si Sn Sn Sn Sn Si Si Si Si Si Si, ×2, 26.26, +8.8
Si Sn Si Si Si Si Sn Si Si Si Sn Sn Sn Sn Si Sn Sn Si Si Si, ×2, 26.21, +10.4
Si Sn Sn Si Si Si Sn Si Si Si Sn Sn Sn Si Si Si Sn Si Si Sn, ×2, 26.20, +10.7
Sn Si Sn Si Si Si Sn Si Si Sn Sn Sn Sn Si Si Si Sn Si Si Si, ×2, 26.29, +10.4
Sn Sn Si Sn Si Si Sn Si Si Si Sn Si Si Sn Si Sn Sn Si Si Si, ×2, 26.23, +10.5
Si Sn Sn Si Si Sn Sn Si Si Si Sn Sn Si Si Si Sn Sn Si Si Si, ×2, 26.03, +9.2
Sn Sn Sn Si Si Sn Si Si Si Si Sn Sn Sn Si Si Si Sn Si Si Si, ×2, 26.10, +6.8
Sn Si Sn Sn Si Sn Sn Si Si Si Sn Sn Si Si Si Si Sn Si Si Si, ×2, 26.21, +9.9
Sn Sn Sn Si Si Si Si Si Si Si Sn Sn Sn Sn Si Si Sn Si Si Si, ×2, 26.27, +10.4
Sn Sn Sn Si Si Sn Sn Si Si Si Si Sn Si Sn Si Si Sn Si Si Si, ×2, 26.18, +10.3
Sn Sn Si Sn Si Si Si Si Si Sn Sn Sn Sn Si Si Si Sn Si Si Si, ×2, 26.28, +10.7
Si Si Sn Si Si Sn Sn Si Si Si Sn Sn Sn Si Si Sn Sn Si Si Si, ×2, 26.09, +9.9
Sn Sn Si Si Si Sn Sn Si Si Si Sn Sn Sn Sn Si Si Si Si Si Si, ×2, 26.17, +9.3
Sn Sn Sn Sn Si Si Sn Si Si Si Sn Sn Si Si Si Si Sn Si Si Si, ×2, 26.27, +8.8
Sn Sn Si Sn Si Sn Si Si Si Si Sn Sn Sn Si Si Si Sn Si Si Si, ×2, 26.21, +9.6
Sn Sn Si Sn Si Sn Si Si Si Sn Sn Sn Si Si Si Si Sn Si Si Si, ×2, 26.22, +10.7
Sn Sn Sn Si Si Si Si Si Si Sn Sn Sn Sn Sn Si Si Si Si Si Si, ×2, 26.24, +10.4
Sn Si Sn Si Si Sn Sn Si Si Si Sn Si Sn Si Si Sn Sn Si Si Si, ×1, 26.14, +10.1
Sn Sn Sn Sn Si Sn Si Si Si Si Sn Si Si Si Si Sn Sn Si Si Si, ×2, 26.14, +10.8
Si Sn Si Sn Si Sn Sn Si Si Si Sn Sn Si Si Si Sn Sn Si Si Si, ×2, 26.13, +10.5
Sn Sn Si Si Si Sn Sn Si Si Sn Sn Sn Si Sn Si Si Si Si Si Si, ×2, 26.22, +10.6
Si Sn Sn Si Si Si Sn Si Si Si Sn Sn Sn Si Si Sn Sn Si Si Si, ×2, 26.09, +8.0
Sn Sn Si Si Si Sn Sn Si Si Sn Sn Sn Si Si Si Si Sn Si Si Si, ×2, 26.13, +8.4
Sn Sn Sn Si Si Sn Sn Si Si Sn Si Sn Si Si Si Si Sn Si Si Si, ×2, 26.12, +10.4
Sn Sn Sn Si Si Si Si Si Si Sn Sn Sn Sn Si Si Si Sn Si Si Si, ×2, 26.17, +8.6
Sn Sn Sn Si Si Sn Si Si Si Sn Sn Sn Sn Si Si Si Si Si Si Si, ×2, 26.14, +9.9
Sn Sn Sn Si Si Sn Sn Si Si Si Sn Si Si Si Si Sn Sn Si Si Si, ×2, 26.05, +7.9
Sn Sn Si Si Si Sn Sn Si Si Si Sn Sn Sn Si Si Si Sn Si Si Si, ×2, 26.10, +6.5
Sn Sn Sn Si Si Si Sn Si Si Si Sn Sn Si Sn Si Si Sn Si Si Si, ×2, 26.28, +9.0
Sn Si Sn Si Si Sn Sn Si Si Si Sn Sn Sn Si Si Si Sn Si Si Si, ×2, 26.15, +7.4
Sn Sn Sn Sn Si Sn Si Si Si Si Sn Sn Si Si Si Si Sn Si Si Si, ×2, 26.17, +8.6
Sn Sn Sn Sn Si Si Sn Si Si Si Sn Si Si Si Si Sn Sn Si Si Si, ×2, 26.19, +10.2
Sn Si Sn Si Si Sn Sn Si Si Sn Sn Sn Si Si Si Si Sn Si Si Si, ×2, 26.11, +9.7
Si Sn Si Si Si Sn Sn Si Si Si Sn Sn Si Sn Si Sn Sn Si Si Si, ×2, 26.15, +10.7
Sn Sn Si Sn Si Si Sn Si Si Sn Sn Sn Si Si Si Si Sn Si Si Si, ×2, 26.29, +10.2
Sn Sn Si Sn Si Sn Si Si Si Si Sn Si Sn Si Si Sn Sn Si Si Si, ×2, 26.13, +10.9
Si Sn Sn Si Si Sn Si Si Si Si Sn Sn Sn Si Si Sn Sn Si Si Si, ×2, 26.06, +9.6
Sn Si Sn Si Si Sn Sn Si Si Si Sn Sn Sn Sn Si Si Si Si Si Si, ×2, 26.21, +10.2
Sn Sn Si Si Si Sn Sn Si Si Sn Sn Si Si Si Si Sn Sn Si Si Si, ×2, 26.05, +10.4
Sn Si Sn Si Si Si Sn Si Si Si Sn Sn Sn Sn Si Si Sn Si Si Si, ×2, 26.33, +10.6
Sn Si Sn Sn Si Sn Si Si Si Si Sn Sn Sn Si Si Si Sn Si Si Si, ×2, 26.25, +10.8
Sn Sn Sn Si Si Sn Sn Si Si Si Sn Sn Si Si Si Si Sn Si Si Si, ×2, 26.07, +5.6
Sn Sn Sn Si Si Si Si Si Si Sn Sn Si Sn Si Si Sn Sn Si Si Si, ×2, 26.15, +10.6

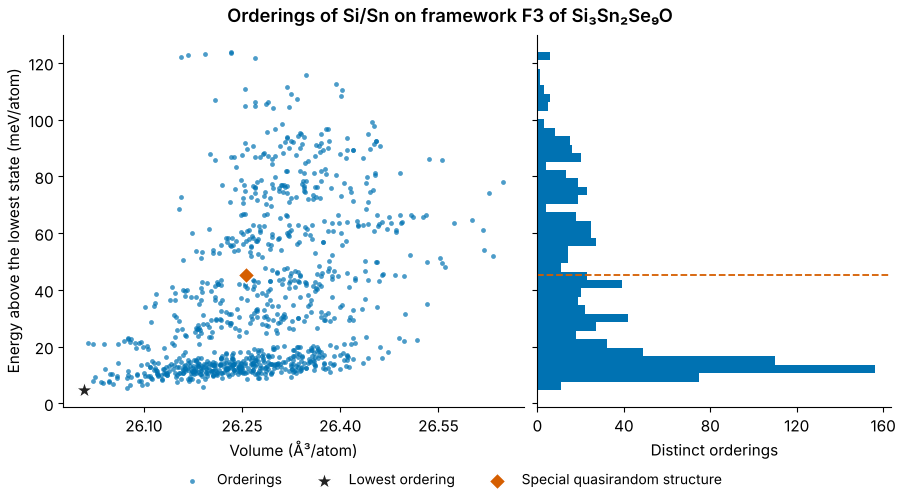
A sample of 943 orderings of Si/Sn in the 60-atom cell of framework F3, weighted towards low energies, lies from +4.8 to +124.0 meV/atom once relaxed. The special quasirandom structure lies at +45.3.
